# Polymorphs under pressure: BaTi4Ge8, polymorph S1

BaTi4Ge8 is treated as an alloy, with no charges.

## The polymorphs of BaTi4Ge8 under pressure

Pressure favours the denser polymorph, since its free energy rises at a rate equal to its volume. All are counted from S1, which has the lowest free energy at 300 K among those calculated in DFT, though it need not have the lowest static energy. To first order, one that lies ΔF above it and differs in volume by ΔV overtakes it at P = −ΔF/ΔV, where one GPa times one Å³ is 6.2415 meV. The static energy ΔE gives a second estimate, without vibrations or the orderings' entropy.

No new runs are needed for this. A static energy is that of the polymorph's lowest state, as it was relaxed for the ranking in r²SCAN+rVV10, with no spin–orbit coupling, and a volume is the mean over its states by their shares at 300 K. The free energies are those of the polymorphs' ranking, which adds the learned potential's harmonic vibrations and the orderings' entropy to DFT's energies. A relaxation settles a volume only roughly, so a ΔV within a chosen 0.5%, here 0.092 Å³/atom, is taken to leave the crossing unresolved.

| polymorph | volume (Å³/atom) | ΔV (Å³/atom) | ΔF at 300 K (meV/atom) | static ΔE (meV/atom) | crossing at 300 K (GPa) | static crossing (GPa) |
| --- | --- | --- | --- | --- | --- | --- |
| S1 | 18.463 | 0.000 | 0.00 | 0.00 | — | — |
| S2 | 18.481 | +0.018 | +5.70 | +6.58 | unresolved | unresolved |
| S3 | 18.489 | +0.026 | +7.60 | +8.41 | unresolved | unresolved |
| S4 | 18.474 | +0.011 | +8.52 | +10.10 | unresolved | unresolved |
| S8 | 18.508 | +0.045 | +14.32 | +16.27 | unresolved | unresolved |

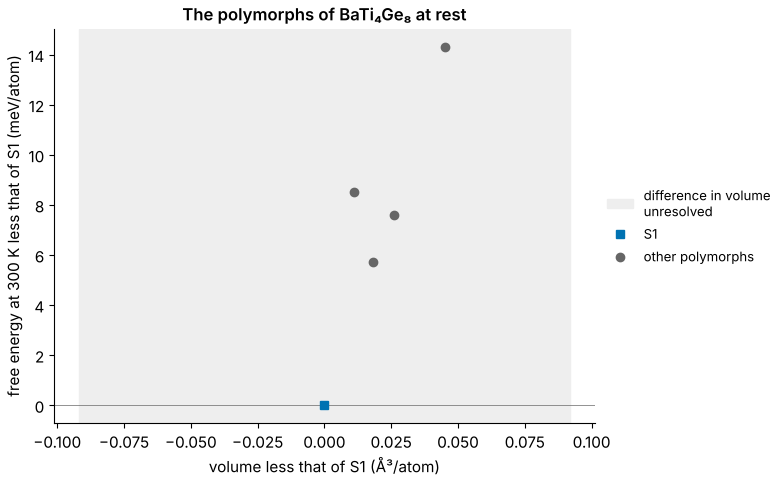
Each polymorph's free energy at 300 K against its static volume, both counted from those of S1. Pressure favours the points to the left.

First order neglects that two polymorphs may compress differently, so it holds only at a pressure that is small beside the bulk modulus. That of S1 is 90.0 GPa, and the order is followed to a fifth of it, 18.0 GPa. No polymorph that is more than 0.5% denser overtakes S1 at 300 K up to 18.0 GPa. Allowing for a volume that is up to 0.092 Å³/atom smaller than calculated, S2 and S4 might overtake S1 below 18.0 GPa.

### Beyond first order

S1 and S2 have equations of state, so each one's static enthalpy is its energy at rest plus the integral of V over P along its fitted Birch–Murnaghan curve. Their energies were calculated again for those runs, for their main orderings, with their own k-meshes and in r²SCAN+rVV10, so the differences need not be those of the first table. VASP's energies of the unstrained cells, in eV, are:

```
S1, 26 atoms
   1 F= -.40192033E+03 E0= -.40192033E+03  d E =0.000000E+00
S2, 39 atoms
   1 F= -.60264463E+03 E0= -.60264463E+03  d E =0.000000E+00
```

With the fits, they give:

| polymorph | energy relative to S1 (meV/atom) | volume (Å³/atom) | K (GPa) | K′ | fitted up to (GPa) |
| --- | --- | --- | --- | --- | --- |
| S1 | 0.00 | 18.473 | 90.0 ± 0.2 | 4.75 | 7.00 |
| S2 | +6.05 | 18.479 | 89.9 ± 0.3 | 4.82 | 4.99 |

In meV per atom, the integrals and the enthalpies are:

|  | 0 GPa | 0.25 GPa | 0.5 GPa | 1 GPa | 2 GPa | 3 GPa |
| --- | --- | --- | --- | --- | --- | --- |
| integral for S1 | 0.0 | 28.8 | 57.5 | 114.7 | 228.1 | 340.5 |
| integral for S2 | 0.0 | 28.8 | 57.5 | 114.7 | 228.2 | 340.6 |
| enthalpy of S2 relative to S1 | 6.0 | 6.1 | 6.1 | 6.1 | 6.1 | 6.1 |

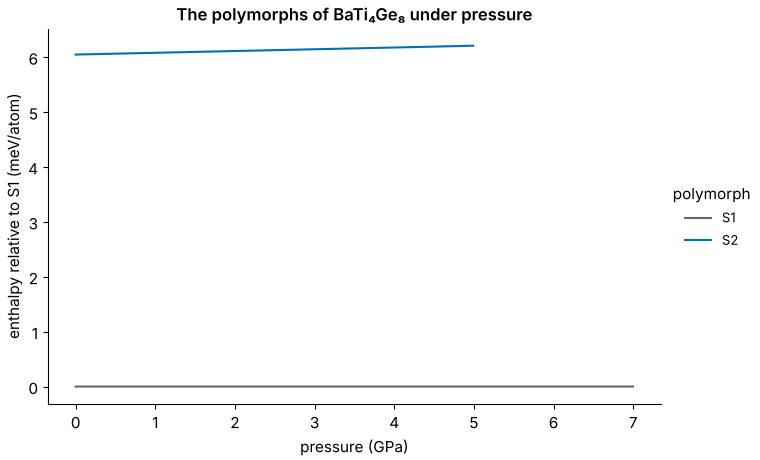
The static enthalpy of each polymorph that has an equation of state, relative to that of S1, up to the highest pressure that was fitted for both.

Without vibrations, S2 is above S1 at every pressure from 0 to 4.99 GPa. Its thermal term is its ΔF less the static difference between the two main orderings in the polymorphs' ranking, 5.70 − 6.58 = -0.88 meV per atom, which puts it at +5.17 at 300 K and no pressure. With that term held fixed, S2 is above S1 at every pressure from 0 to 4.99 GPa.

### How far to trust it

The thermal terms are the learned potential's and harmonic, which is poor for a polymorph with soft modes, and nothing here measures their error. The volumes are static ones at rest, so thermal expansion is left out. Only polymorphs that were calculated in DFT are compared, so a denser one that is high at rest would be missed, and so would decomposition into other compounds.
